# Adsorption of small molecules: FeCuNiO3, polymorph F1

The nominal charges in FeCuNiO3 are Fe +2, Cu +2, Ni +2 and O -2.

## Set-up

The slabs are cut from F1-4, the ordering of polymorph F1 that stands for the most weight at 300 K, 65%. Its indices are those of the surface energies.

The adsorption energy is E = E_both − E_slab − E_molecule, which is negative where the molecule binds. It bears on how the crystal takes to air, and on its use as a sensor or a catalyst.

The face is (−2 0 −1), on its best cut. It is the upper side of the (201) slab, whose other side differs and isn't searched. It is in a slab of 192 atoms whose surface cell is 11.94 by 17.91 Å at 80.4°, with one molecule in it. The sites are searched in PET-MAD, an open machine-learned potential trained on r²SCAN, with the D3 dispersion correction added. D3 alone treats Fe as Cu and Ni as Cu. In each try the molecule is turned at random, lowered at a random place until it touches, and relaxed together with 0 of the slab's atoms. Those over 4 Å under the top are held. So are the magnetic atoms and their nearest neighbours, out to 1.15 times each one's shortest distance, where PET-OMat had relaxed them, since PET-MAD has no spin. Any binding to them is therefore unsure, in either direction. Water is also started split, as OH and H. A molecule counts as split if its own bonds have changed. After each try the molecule is taken away and the face relaxed again. If that lies over 0.05 eV under the clean face, the molecule has also set off a change of the face, and E_slab is the changed face's energy. A try doesn't count if it gains over 6 eV, if it only swaps an H with the slab, or if the molecule or a piece of it ends over 4.5 Å from the slab.

## The search

PET-MAD returned −1292.1895 eV for the clean slab, and the following for the molecules alone.

| Molecule | Energy (eV) | Bonds (Å) |
| --- | --- | --- |
| H₂O | −15.3019 | O–H 0.96, O–H 0.96 |
| CO₂ | −24.7570 | C–O 1.16, C–O 1.16 |
| CO | −16.0395 | O–C 1.13 |
| NH₃ | −20.7768 | N–H 1.01, N–H 1.01, N–H 1.01 |

### H₂O

The contacts are the shortest distance from each of the molecule's elements to the slab, and name the molecule's atom first. The height is its mean above the face's outermost atom.

| Started | Ended | Energy (eV) | E_slab (eV) | Adsorption energy (eV) | Its bonds (Å) | Closest contacts (Å) | Height (Å) | Face's largest move (Å) | Counts |
| --- | --- | --- | --- | --- | --- | --- | --- | --- | --- |
| whole | whole | −1308.7917 | −1292.1895 | −1.300 | O–H 0.97, O–H 0.97 | O–Fe 1.97, H–Fe 2.39 | 0.54 | 0.00 | yes |
| whole | whole | −1308.7353 | −1292.1895 | −1.244 | O–H 0.97, O–H 0.97 | O–Fe 1.96, H–Fe 2.42 | 0.64 | 0.00 | yes |
| split | split | −1308.3602 | −1292.1895 | −0.869 | O–H 0.96 | H–O 0.97, O–Fe 1.78 | 0.37 | 0.00 | yes |
| whole | whole | −1308.3519 | −1292.1895 | −0.860 | O–H 0.97, O–H 0.97 | O–Ni 2.02, H–O 2.04 | 1.70 | 0.00 | yes |
| split | whole | −1308.2853 | −1292.1895 | −0.794 | O–H 0.97, O–H 0.97 | O–Ni 2.02, H–O 2.25 | 1.62 | 0.00 | yes, though still falling |
| whole | whole | −1308.0564 | −1292.1895 | −0.565 | O–H 0.96, O–H 0.97 | O–Ni 2.13, H–O 2.49 | 0.57 | 0.00 | yes |
| whole | whole | −1308.0038 | −1292.1895 | −0.512 | O–H 0.97, O–H 0.97 | O–Ni 2.16, H–O 2.25 | 0.59 | 0.00 | yes |
| whole | whole | −1307.9443 | −1292.1895 | −0.453 | O–H 0.96, O–H 0.97 | H–O 2.48, O–Cu 2.62 | 0.88 | 0.00 | yes |
| whole | whole | −1307.9017 | −1292.1895 | −0.410 | O–H 0.96, O–H 0.96 | H–O 2.36, O–Cu 2.59 | 1.59 | 0.00 | yes |
| split | split | −1307.1477 | −1292.1895 | 0.344 | O–H 0.96 | H–Fe 1.47, O–Ni 1.80 | 0.53 | 0.00 | yes |
| split | split | −1306.7983 | −1292.1895 | 0.693 | O–H 0.96 | H–Ni 1.43, O–Ni 1.81 | 0.34 | 0.00 | yes |
| split | split | −1306.7359 | −1292.1895 | 0.756 | O–H 0.96 | H–Ni 1.42, O–Ni 1.81 | 0.24 | 0.00 | yes |
| split | split | −1306.6810 | −1292.1895 | 0.810 | O–H 0.96 | H–Cu 1.56, O–Cu 1.95 | 0.04 | 0.00 | yes |
| split | split | −1305.1593 | −1292.1895 | 2.332 | O–H 0.98 | H–O 1.11, O–Ni 2.09 | −0.03 | 0.00 | yes, though still falling |

### CO₂

| Started | Ended | Energy (eV) | E_slab (eV) | Adsorption energy (eV) | Its bonds (Å) | Closest contacts (Å) | Height (Å) | Face's largest move (Å) | Counts |
| --- | --- | --- | --- | --- | --- | --- | --- | --- | --- |
| whole | whole | −1317.7932 | −1292.1895 | −0.847 | C–O 1.15, C–O 1.17 | O–Fe 2.02, C–Fe 2.85 | 1.12 | 0.00 | yes |
| whole | whole | −1317.7878 | −1292.1895 | −0.841 | C–O 1.15, C–O 1.17 | O–Fe 2.04, C–Fe 2.79 | 1.00 | 0.00 | yes |
| whole | whole | −1317.7776 | −1292.1895 | −0.831 | C–O 1.15, C–O 1.17 | O–Fe 2.03, C–Fe 2.86 | 1.21 | 0.00 | yes |
| whole | whole | −1317.5046 | −1292.1895 | −0.558 | C–O 1.15, C–O 1.17 | O–Ni 2.26, C–Ni 2.86 | 2.40 | 0.00 | yes |
| whole | whole | −1317.4461 | −1292.1895 | −0.500 | C–O 1.16, C–O 1.16 | O–Ni 2.53, C–Ni 2.99 | 1.18 | 0.00 | yes |
| whole | whole | −1317.4132 | −1292.1895 | −0.467 | C–O 1.16, C–O 1.16 | C–O 2.84, O–Cu 2.89 | 1.65 | 0.00 | yes |
| whole | whole | −1317.4102 | −1292.1895 | −0.464 | C–O 1.16, C–O 1.16 | O–Cu 2.87, C–O 2.90 | 2.25 | 0.00 | yes |

### CO

| Started | Ended | Energy (eV) | E_slab (eV) | Adsorption energy (eV) | Its bonds (Å) | Closest contacts (Å) | Height (Å) | Face's largest move (Å) | Counts |
| --- | --- | --- | --- | --- | --- | --- | --- | --- | --- |
| whole | whole | −1310.4956 | −1292.1895 | −2.267 | O–C 1.15 | C–Fe 1.74, O–Fe 2.88 | 0.73 | 0.00 | yes |
| whole | whole | −1309.1463 | −1292.1895 | −0.917 | O–C 1.13 | C–Ni 1.82, O–Ni 2.94 | 1.94 | 0.00 | yes |
| whole | whole | −1309.0872 | −1292.1895 | −0.858 | O–C 1.13 | C–Ni 1.81, O–Ni 2.93 | 1.34 | 0.00 | yes |
| whole | whole | −1308.9207 | −1292.1895 | −0.692 | O–C 1.13 | C–Ni 1.82, O–Ni 2.95 | 0.69 | 0.00 | yes |
| whole | whole | −1308.9057 | −1292.1895 | −0.677 | O–C 1.14 | O–Fe 1.87, C–Fe 3.01 | 0.81 | 0.00 | yes |
| whole | whole | −1308.5726 | −1292.1895 | −0.344 | O–C 1.13 | C–Cu 2.53, O–O 3.23 | 1.77 | 0.00 | yes |
| whole | whole | −1308.3924 | −1292.1895 | −0.163 | O–C 1.13 | C–O 3.03, O–O 3.30 | 1.87 | 0.00 | yes |

### NH₃

| Started | Ended | Energy (eV) | E_slab (eV) | Adsorption energy (eV) | Its bonds (Å) | Closest contacts (Å) | Height (Å) | Face's largest move (Å) | Counts |
| --- | --- | --- | --- | --- | --- | --- | --- | --- | --- |
| whole | whole | −1314.8566 | −1292.1895 | −1.890 | N–H 1.02, N–H 1.02, N–H 1.02 | N–Fe 1.95, H–Fe 2.49 | 0.64 | 0.00 | yes |
| whole | whole | −1314.8545 | −1292.1895 | −1.888 | N–H 1.02, N–H 1.02, N–H 1.02 | N–Fe 1.95, H–Fe 2.49 | 0.64 | 0.00 | yes |
| whole | whole | −1314.2431 | −1292.1895 | −1.277 | N–H 1.01, N–H 1.01, N–H 1.01 | N–Ni 1.94, H–O 2.33 | 1.74 | 0.00 | yes |
| whole | whole | −1314.0293 | −1292.1895 | −1.063 | N–H 1.01, N–H 1.01, N–H 1.01 | N–Ni 1.96, H–Ni 2.49 | 1.16 | 0.00 | yes |
| whole | whole | −1313.8995 | −1292.1895 | −0.933 | N–H 1.01, N–H 1.01, N–H 1.02 | N–Ni 2.01, H–Ni 2.53 | 0.56 | 0.00 | yes |
| whole | whole | −1313.4721 | −1292.1895 | −0.506 | N–H 1.01, N–H 1.01, N–H 1.02 | H–O 2.54, N–Cu 2.60 | 1.07 | 0.00 | yes |
| whole | whole | −1313.1884 | −1292.1895 | −0.222 | N–H 1.01, N–H 1.01, N–H 1.01 | H–O 2.34, N–O 3.15 | 1.85 | 0.00 | yes |

For the most strongly bound try, CO, E = −1310.4956 − (−1292.1895) − (−16.0395) = −2.267 eV. The whole search took 7 minutes on a machine with 60 CPU cores.

## Result

| Molecule | PET-MAD (eV) | Closest contacts (Å) |
| --- | --- | --- |
| CO | −2.27 | C–Fe 1.74, O–Fe 2.88 |
| NH₃ | −1.89 | N–Fe 1.95, H–Fe 2.49 |
| H₂O | −1.30 | O–Fe 1.97, H–Fe 2.39 |
| H₂O, split | −0.87 | H–O 0.97, O–Fe 1.78 |
| CO₂ | −0.85 | O–Fe 2.02, C–Fe 2.85 |

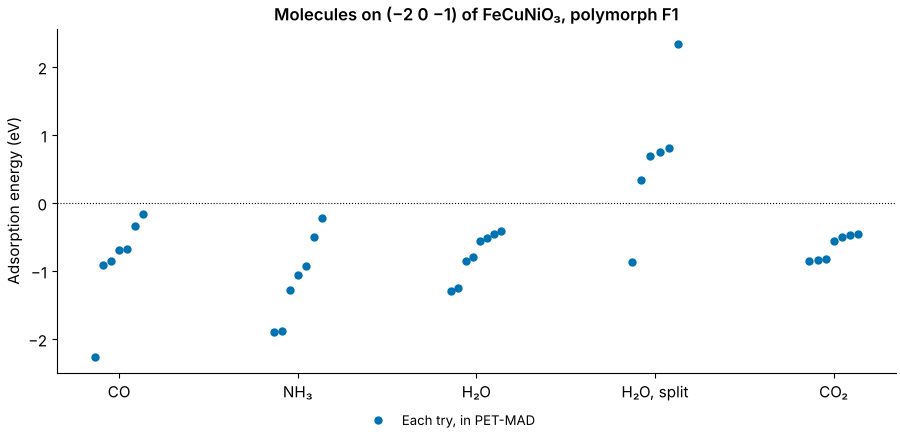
The adsorption energy at the end of each try that counts. Below zero the molecule is bound.

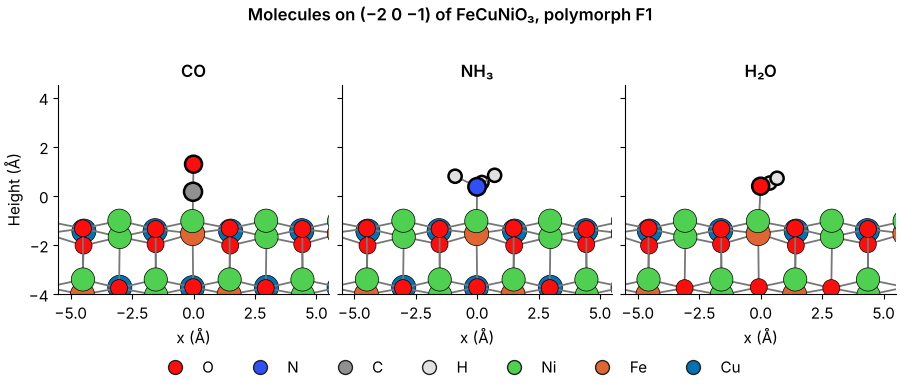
The geometries of the most strongly bound molecules in PET-MAD, seen along y, with a slice of the slab 7.2 Å deep. The molecule's atoms have heavy outlines and are drawn in front, and heights are from the face's outermost atom, which can lie outside the slice.

## Limits

These are static energies at 0 K for one molecule in each cell, with no zero-point energy or entropy. No barrier to splitting was calculated, and a search from random starts can miss the lowest site. Molecules with a spin, such as O₂, were left out, as PET-MAD has none. CO₂ was only started straight, and its lowest try stayed nearly so. Bent and bonded to the face, it might bind far more strongly. No try has a value in DFT, so these have no error bar.

## Warnings and later runs

These are from the report's output for this calculation, and apply here too.

PET-MAD usually overbinds CO₂. On other faces, DFT bound it more weakly in 95% of 257 checks, by a median of 0.15 eV, or 28%.
